# Compression and biaxial strain: BaZn3Au5, polymorph S248

BaZn3Au5 is treated as an alloy, with no charges.

## Compression and biaxial strain of BaZn3Au5, polymorph S248

The elastic constants hold for small strains. These calculations go further, to see how the crystal stiffens under pressure, which of its bonds give way, and what it would cost to hold it to a substrate.

### The set-up

The settings and the unstrained structure are those of the elastic constants: VASP with plane waves up to 600 eV and r²SCAN+rVV10, in a cell of 18 atoms with a 8×6×5 k-mesh. In this calculation the cell at rest has no gap, so every cell's levels are filled by linear tetrahedra, whether or not its distortion opens one. There is no spin polarisation or spin–orbit coupling. Normal stresses first have the finite basis's offset taken off, which the strained cells put at 0.040 GPa, with tension positive, times the unstrained volume over the cell's own. The unstrained cell keeps a stress of 0.016 0.018 0.030 0.003 0.005 0.015 GPa, with tension positive and in the order xx, yy, zz, yz, xz, xy. All pressures, stresses and energies here are counted from the unstrained cell's. A relaxation starts from a guess in the open learned potential PET-OMat, as far as that stays near the start, and DFT takes it to forces under 10 meV/Å, or 20 after eight points. One that doesn't get there may end by repeating its best geometry. For each point the listings have VASP's last cycle, its energy in eV and its stress, and then the largest force. The stress is in kbar, in the order xx, yy, zz, xy, yz, zx, and is positive in compression, so a tenth of the mean of the first three is a pressure in GPa. The unstrained cell's last point was:

```
DAV:  14    -0.607525012553E+03    0.27278E-07   -0.20742E-08 22448   0.129E-03
   1 F= -.60752501E+03 E0= -.60752501E+03  d E =0.000000E+00
  in kB      -0.55814    -0.57791    -0.70116    -0.15267    -0.03077    -0.04653
```

### Under pressure

At each pressure the cell and the atoms relax to the least enthalpy, E + PV. The cell keeps its atoms and whatever symmetry it has, so a transition that needs a larger or less symmetric one would not show. Space groups are those found within 0.01 Å.

At a target of -0.75 GPa the points were:

```
point 1
DAV:  13    -0.607517946193E+03    0.36586E-06   -0.36076E-07 26025   0.135E-02
   1 F= -.60751795E+03 E0= -.60751795E+03  d E =0.000000E+00
  in kB      -7.71796    -7.65735    -7.91377    -0.16929    -0.08216    -0.13045
  largest force 6.3 meV/Å
point 2
DAV:   7    -0.607517444462E+03   -0.66991E-06   -0.78855E-06 52710   0.417E-02
   1 F= -.60751744E+03 E0= -.60751744E+03  d E =0.000000E+00
  in kB      -8.55244    -8.65146    -8.68162    -0.12298     0.00757    -0.01140
  largest force 9.6 meV/Å
point 3
DAV:   7    -0.607517759080E+03    0.81937E-06   -0.35438E-06 36495   0.342E-02
   1 F= -.60751776E+03 E0= -.60751776E+03  d E =0.000000E+00
  in kB      -7.60060    -7.57189    -7.64374    -0.14159    -0.03664    -0.07405
  largest force 7.1 meV/Å
point 4
DAV:   9    -0.607516501527E+03   -0.82635E-06   -0.48616E-06 42465   0.429E-02
   1 F= -.60751650E+03 E0= -.60751650E+03  d E =0.000000E+00
  in kB      -8.62065    -8.75145    -8.64642    -0.14289     0.03935     0.07613
  largest force 15.3 meV/Å
point 5
DAV:   7    -0.607516971752E+03    0.78289E-08   -0.39869E-06 40710   0.252E-02
   1 F= -.60751697E+03 E0= -.60751697E+03  d E =0.000000E+00
  in kB      -8.06671    -8.10066    -8.19982    -0.15837    -0.02548    -0.03196
  largest force 3.7 meV/Å
```

The last point's cell, positions and forces are:

```
  volume of cell :      366.10
      direct lattice vectors                 reciprocal lattice vectors
     5.513736871  0.028295268  0.002973387     0.181430983 -0.010269688 -0.024253535
     0.416066400  7.354045968 -0.001501708    -0.000685437  0.136013595 -0.023280578
     1.295234253  1.552439116  9.031778479    -0.000059844  0.000025996  0.110724278

 POSITION                                       TOTAL-FORCE (eV/Angst)
 -----------------------------------------------------------------------------------
      4.30697      5.60941      3.56787         0.000710      0.000110     -0.000587
      0.37905      0.55925      0.94786        -0.000237     -0.000218      0.000072
      5.73735      8.13088      8.18185        -0.000016      0.000494      0.000619
      2.97483      7.96301      8.07115        -0.000325      0.000791     -0.001276
      2.79043      4.46630      5.77089        -0.001126      0.000559      0.000582
      3.85750      2.98909      3.94511         0.000580      0.000276     -0.000592
      2.95789      2.96153      0.13421        -0.000233     -0.000412      0.000641
      1.58645      8.02153      4.68337        -0.000427     -0.000228     -0.000405
      4.00051      0.72387      2.83595        -0.001968      0.001065     -0.000529
      1.88753      4.56645      3.29907         0.000619      0.001471      0.000542
      5.59177      4.35589      5.48832         0.000651      0.000819      0.000126
      5.63981      5.41508      1.22268        -0.000363     -0.002230     -0.001170
      5.68669      2.81888      2.08081        -0.000123     -0.003455      0.001321
      3.98897      2.16774      6.43722        -0.000009      0.000835     -0.001163
      1.33493      2.90252      7.52037         0.000270      0.002379      0.002126
      2.90939      6.37145      1.31006         0.001830     -0.001650      0.000598
      1.50524      5.85664      7.51315         0.000330     -0.000496     -0.001279
      4.27345      6.67816      6.25069        -0.000163     -0.000111      0.000374
 -----------------------------------------------------------------------------------
    total drift:                               -0.007757     -0.018971      0.011237
```

At a target of 0.75 GPa the points were:

```
point 1
DAV:  13    -0.607517674197E+03    0.73118E-06   -0.42532E-07 26325   0.185E-02
   1 F= -.60751767E+03 E0= -.60751767E+03  d E =0.000000E+00
  in kB       6.67800     6.27531     6.40666    -0.23298     0.19360     0.12653
  largest force 32.3 meV/Å
point 2
DAV:  10    -0.607518338097E+03   -0.35613E-06   -0.80268E-06 49020   0.402E-02
   1 F= -.60751834E+03 E0= -.60751834E+03  d E =0.000000E+00
  in kB       6.83439     6.85567     6.85014    -0.19786    -0.04786    -0.08251
  largest force 18.2 meV/Å
point 3
DAV:  10    -0.607518405447E+03    0.66684E-06   -0.70792E-07 27840   0.289E-02
   1 F= -.60751841E+03 E0= -.60751841E+03  d E =0.000000E+00
  in kB       7.00911     7.06681     6.85382    -0.18236    -0.03982    -0.07976
  largest force 6.6 meV/Å
```

The last point's cell, positions and forces are:

```
  volume of cell :      359.99
      direct lattice vectors                 reciprocal lattice vectors
     5.480331632  0.031644239  0.005843829     0.182557336 -0.010473452 -0.024525138
     0.418174138  7.322125488 -0.014155940    -0.000763856  0.136571161 -0.023187841
     1.293181847  1.530616363  8.972385511    -0.000120107  0.000222293  0.111432470

 POSITION                                       TOTAL-FORCE (eV/Angst)
 -----------------------------------------------------------------------------------
      4.29815      5.57743      3.54142        -0.004117      0.002402      0.004562
      0.38515      0.55397      0.94509         0.000257      0.000015     -0.000763
      5.71057      8.09424      8.11940         0.000341     -0.001803     -0.000291
      2.96528      7.90981      8.00126        -0.000615     -0.000830      0.000156
      2.78460      4.44562      5.73091         0.001303      0.001287      0.000005
      3.82478      2.97338      3.91123         0.000849     -0.000630     -0.000240
      2.93854      2.94516      0.13224         0.001481     -0.001592     -0.001332
      1.58497      7.98307      4.63870         0.000580     -0.002574     -0.000733
      3.97646      0.71579      2.82117        -0.000973     -0.000095     -0.000562
      1.87574      4.55735      3.27229         0.002372      0.000259     -0.000106
      5.56769      4.31567      5.45002        -0.000456      0.001458     -0.001023
      5.60677      5.39238      1.20511        -0.001980      0.002341     -0.000546
      5.65578      2.80837      2.06756        -0.000756     -0.001836     -0.000927
      3.96751      2.15011      6.39154         0.000775     -0.000444     -0.000268
      1.33416      2.87959      7.47541         0.000962     -0.000314      0.000800
      2.89526      6.33511      1.29370        -0.000078     -0.000717      0.000027
      1.49510      5.81359      7.46535         0.000384      0.000766      0.002060
      4.26429      6.64542      6.18289        -0.000330      0.002308     -0.000820
 -----------------------------------------------------------------------------------
    total drift:                               -0.003791     -0.019213      0.013777
```

At a target of 2.00 GPa the points were:

```
point 1
DAV:  14    -0.607478711037E+03    0.12795E-06   -0.43195E-07 25755   0.124E-02
   1 F= -.60747871E+03 E0= -.60747871E+03  d E =0.000000E+00
  in kB      18.84463    18.20216    18.31773    -0.32500     0.35904     0.31652
  largest force 46.1 meV/Å
point 2
DAV:  11    -0.607480904429E+03   -0.44573E-07   -0.36037E-06 40440   0.304E-02
   1 F= -.60748090E+03 E0= -.60748090E+03  d E =0.000000E+00
  in kB      19.22518    19.13887    19.23270    -0.32540     0.12944    -0.09807
  largest force 24.7 meV/Å
point 3
DAV:  10    -0.607480064277E+03    0.69625E-06   -0.72219E-07 26490   0.218E-02
   1 F= -.60748006E+03 E0= -.60748006E+03  d E =0.000000E+00
  in kB      19.46924    19.59792    19.34687    -0.15187    -0.05097    -0.06709
  largest force 5.8 meV/Å
```

The last point's cell, positions and forces are:

```
  volume of cell :      355.45
      direct lattice vectors                 reciprocal lattice vectors
     5.458004288  0.032005736  0.007818029     0.183314458 -0.010550123 -0.024741753
     0.417048218  7.299207353 -0.022495153    -0.000770052  0.136973824 -0.023151768
     1.291412469  1.515300050  8.922082858    -0.000162572  0.000354595  0.112044760

 POSITION                                       TOTAL-FORCE (eV/Angst)
 -----------------------------------------------------------------------------------
      4.28615      5.55485      3.52250        -0.000369      0.004837      0.003079
      0.38803      0.54933      0.94260         0.002688     -0.002731     -0.000361
      5.69044      8.06472      8.06670        -0.000549     -0.000475      0.001411
      2.95551      7.87107      7.94492        -0.000175     -0.000474      0.000405
      2.78075      4.43150      5.69743         0.000593      0.002890      0.001608
      3.80240      2.96290      3.88152         0.001960      0.000080     -0.001178
      2.92602      2.92916      0.12946        -0.001277      0.002284     -0.001069
      1.58198      7.95437      4.60352        -0.000094     -0.001547     -0.001314
      3.96107      0.70921      2.81033        -0.002261     -0.001295     -0.001572
      1.86660      4.54742      3.24936         0.001669      0.001428      0.001180
      5.55107      4.28761      5.41826        -0.000475     -0.001040     -0.001054
      5.57908      5.37700      1.19692         0.000405     -0.000196     -0.004657
      5.63446      2.79900      2.05213        -0.000385     -0.001556      0.003008
      3.95338      2.13707      6.35245        -0.000803     -0.001248      0.000239
      1.33416      2.86140      7.43468         0.000933      0.000862      0.001120
      2.88224      6.31070      1.28127        -0.000901     -0.004956     -0.001927
      1.48727      5.78133      7.42799        -0.000416      0.001498      0.001050
      4.25724      6.62192      6.13052        -0.000542      0.001640      0.000030
 -----------------------------------------------------------------------------------
    total drift:                               -0.001987     -0.006096      0.001736
```

At a target of 3.00 GPa the points were:

```
point 1
DAV:  14    -0.607425704783E+03    0.48349E-07   -0.58970E-07 26175   0.178E-02
   1 F= -.60742570E+03 E0= -.60742570E+03  d E =0.000000E+00
  in kB      28.65084    27.87886    28.08301    -0.35667     0.42745     0.46497
  largest force 54.6 meV/Å
point 2
DAV:  11    -0.607430088564E+03    0.37791E-07   -0.42538E-06 42690   0.298E-02
   1 F= -.60743009E+03 E0= -.60743009E+03  d E =0.000000E+00
  in kB      29.06076    29.14635    28.88654    -0.48049     0.20071    -0.09445
  largest force 23.6 meV/Å
point 3
DAV:   9    -0.607427045853E+03    0.78975E-06   -0.74012E-06 52980   0.417E-02
   1 F= -.60742705E+03 E0= -.60742705E+03  d E =0.000000E+00
  in kB      29.62431    29.70072    29.46552    -0.15650    -0.01433    -0.08372
  largest force 6.3 meV/Å
```

The last point's cell, positions and forces are:

```
  volume of cell :      352.02
      direct lattice vectors                 reciprocal lattice vectors
     5.437140995  0.034183723  0.008346742     0.184025491 -0.010679323 -0.024858097
     0.418428191  7.281335290 -0.030504394    -0.000827720  0.137288345 -0.023074470
     1.288096714  1.502026780  8.890543828    -0.000175609  0.000481077  0.112423225

 POSITION                                       TOTAL-FORCE (eV/Angst)
 -----------------------------------------------------------------------------------
      4.28165      5.53538      3.50453        -0.004094      0.003430      0.003297
      0.38901      0.54607      0.94282         0.003018     -0.003213      0.000577
      5.67230      8.04449      8.03101        -0.000820      0.002645      0.000105
      2.94775      7.84215      7.90664         0.000722     -0.000210      0.000954
      2.77677      4.42049      5.67486        -0.000031      0.001861      0.000715
      3.77828      2.95357      3.86203         0.002542      0.000386     -0.000963
      2.91379      2.91946      0.12736        -0.001047      0.001244     -0.000506
      1.58031      7.93073      4.57984        -0.000720     -0.000422     -0.001213
      3.94479      0.70397      2.80357        -0.001684     -0.003259     -0.001279
      1.85858      4.54481      3.23457         0.002250      0.003176      0.000393
      5.53462      4.26390      5.39536        -0.000001     -0.002021     -0.000511
      5.55998      5.36268      1.18256         0.000978      0.000109     -0.003135
      5.61424      2.79288      2.04692         0.000496     -0.001138      0.001931
      3.93835      2.12628      6.32599        -0.001264     -0.000626      0.001265
      1.33240      2.84872      7.41187         0.000611      0.001079      0.000632
      2.87416      6.29040      1.26993        -0.000594     -0.004066     -0.001557
      1.47986      5.75714      7.40023        -0.000738      0.000119     -0.000125
      4.25016      6.60228      6.09533         0.000375      0.000908     -0.000578
 -----------------------------------------------------------------------------------
    total drift:                               -0.006146      0.008732     -0.001846
```

At a target of 5.00 GPa the points were:

```
point 1
DAV:  12    -0.607268480876E+03   -0.72267E-06   -0.31252E-06 38970   0.150E-02
   1 F= -.60726848E+03 E0= -.60726848E+03  d E =0.000000E+00
  in kB      47.93276    46.79014    47.27217    -0.22796     0.59537     0.79508
  largest force 65.7 meV/Å
point 2
DAV:  12    -0.607277778088E+03    0.84947E-07   -0.35241E-06 40050   0.238E-02
   1 F= -.60727778E+03 E0= -.60727778E+03  d E =0.000000E+00
  in kB      48.87449    49.10691    48.40252    -0.89684     0.35153     0.04879
  largest force 53.1 meV/Å
point 3
DAV:  12    -0.607268697000E+03    0.27460E-06   -0.10465E-06 25680   0.131E-02
   1 F= -.60726870E+03 E0= -.60726870E+03  d E =0.000000E+00
  in kB      49.90574    49.88192    49.72613    -0.13033    -0.01841    -0.13892
  largest force 13.2 meV/Å
point 4
DAV:  10    -0.607269655355E+03    0.23594E-06   -0.97602E-07 27945   0.286E-02
   1 F= -.60726966E+03 E0= -.60726966E+03  d E =0.000000E+00
  in kB      49.46521    49.47304    49.34033    -0.01528    -0.09833    -0.09208
  largest force 17.7 meV/Å
point 5
DAV:  10    -0.607272415685E+03    0.99244E-08   -0.74212E-07 25695   0.214E-02
   1 F= -.60727242E+03 E0= -.60727242E+03  d E =0.000000E+00
  in kB      49.45972    49.43958    49.37056    -0.10878    -0.04116    -0.07374
  largest force 5.8 meV/Å
```

The last point's cell, positions and forces are:

```
  volume of cell :      345.78
      direct lattice vectors                 reciprocal lattice vectors
     5.400243989  0.039454052  0.008326312     0.185295594 -0.010972574 -0.025041581
     0.422782061  7.246195602 -0.046712736    -0.000972278  0.137912555 -0.022899830
     1.281068898  1.475664851  8.832692327    -0.000179815  0.000739710  0.113118260

 POSITION                                       TOTAL-FORCE (eV/Angst)
 -----------------------------------------------------------------------------------
      4.27203      5.49768      3.47097         0.000876      0.002011      0.000186
      0.39279      0.54309      0.94223        -0.001832     -0.001299      0.001371
      5.64129      8.00530      7.96283         0.000216      0.000976     -0.000876
      2.93421      7.78511      7.83412        -0.000219     -0.000410      0.000262
      2.76938      4.39522      5.63366         0.000400      0.000139      0.000231
      3.73264      2.93488      3.82399        -0.000623      0.001654     -0.002337
      2.89386      2.90277      0.12411         0.001068     -0.000599      0.001080
      1.57859      7.88298      4.53456         0.000063      0.000180      0.000724
      3.91729      0.69368      2.78827        -0.001431     -0.001024     -0.002337
      1.84522      4.54573      3.20789         0.001785     -0.001964     -0.000462
      5.50566      4.21408      5.34895        -0.000082      0.002286      0.001640
      5.52696      5.33752      1.15519         0.000289      0.000775     -0.000449
      5.58253      2.78342      2.04267         0.000408     -0.002372     -0.003808
      3.90924      2.10254      6.27425         0.000356      0.000582      0.005711
      1.32867      2.82423      7.37002        -0.000941     -0.001722      0.000969
      2.86137      6.25200      1.24496         0.000455     -0.000130     -0.000103
      1.46572      5.70964      7.34668        -0.000452      0.000509     -0.001246
      4.23969      6.56005      6.03085        -0.000336      0.000408     -0.000557
 -----------------------------------------------------------------------------------
    total drift:                               -0.004037      0.009019     -0.000764
```

Together, the points are:

| pressure (GPa) | volume (Å³/atom) | energy (meV/atom) | a, b, c (Å) | space group | Au–Au (Å) | Au–Zn (Å) | Ba–Zn (Å) | Zn–Zn (Å) |
| --- | --- | --- | --- | --- | --- | --- | --- | --- |
| -0.751 | 20.339 | 0.45 | 5.5138, 7.3658, 9.2553 | P1 | 2.8531 | 2.6674 | 3.7930 | 2.7448 |
| 0.000 | 20.163 | 0.00 | 5.4972, 7.3495, 9.2219 | P1 | 2.8442 | 2.6608 | 3.7808 | 2.7369 |
| 0.759 | 19.999 | 0.37 | 5.4804, 7.3341, 9.1934 | P1 | 2.8359 | 2.6546 | 3.7699 | 2.7297 |
| 2.009 | 19.747 | 2.50 | 5.4581, 7.3111, 9.1415 | P1 | 2.8234 | 2.6448 | 3.7522 | 2.7177 |
| 3.022 | 19.557 | 5.44 | 5.4373, 7.2934, 9.1081 | P1 | 2.8138 | 2.6376 | 3.7390 | 2.7091 |
| 5.006 | 19.210 | 14.03 | 5.4004, 7.2587, 9.0463 | P1 | 2.7966 | 2.6245 | 3.7142 | 2.6940 |

By 5.01 GPa the crystal's lengths have changed by -1.60% on average, and its mean bond lengths by -1.68% for Au–Au, -1.36% for Au–Zn, -1.76% for Ba–Zn and -1.57% for Zn–Zn. The columns of bonds follow the same pairs of atoms at every pressure, those that at rest are within 1.2 times an atom's nearest distance and under 1 Å longer than the sum of the covalent radii.

The Birch–Murnaghan equation of third order is P = (3K/2)(x⁷ − x⁵)[1 + (3/4)(K′ − 4)(x² − 1)], with x = (V₀/V)^(1/3). With V₀ held at 20.163 Å³/atom, a fit to 6 points gives K = 90.9 ± 0.7 GPa and K′ = 5.38 ± 0.39, where the error bars are the standard errors of the fit. It returns the pressures -0.773 0.000 0.756 2.004 3.012 5.011 GPa, and misses none by more than 0.022. The same equation fitted to the energies, with V₀ free, gives V₀ = 20.159 Å³/atom, K = 90.7 GPa and K′ = 5.49. A single crystal under pressure has the same stress everywhere, so K should equal Reuss's bound from the elastic tensor, which is 90.8 GPa.

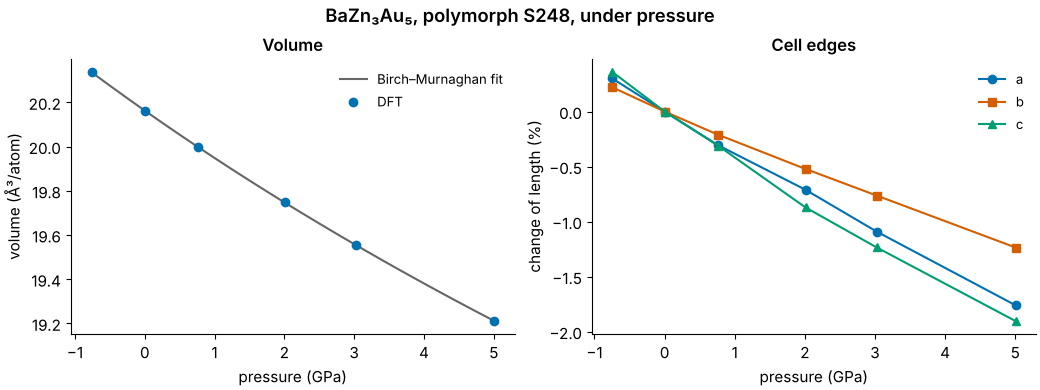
The volume of polymorph S248 against pressure (left), and the change in its cell's edges (right). That is the conventional P1 cell of these runs, whose a, b and c at rest are 5.50, 7.35 and 9.22 Å. At 5.01 GPa the volume is 4.7% smaller than at rest.

### As a strained film

The (0 0 1) planes are the lattice's most widely spaced, with the normal (0.00, 0.00, 1.00), and are the one orientation tried for a film. That plane is stretched or squeezed equally in all directions, as a substrate would hold it, with a positive misfit for a stretch, while the atoms, the thickness and the tilt of the cell's third axis relax. The cell is bulk crystal, with no surface or interface.

At a misfit of -3.0% the points were:

```
point 1
DAV:  14    -0.607415616278E+03    0.42484E-06   -0.40422E-07 25620   0.747E-03
   1 F= -.60741562E+03 E0= -.60741562E+03  d E =0.000000E+00
  in kB       7.42236    13.36308    -3.44332     2.50095    -0.69201     0.83414
  largest force 84.6 meV/Å
point 2
DAV:  13    -0.607426718384E+03    0.11731E-06   -0.98224E-07 27765   0.160E-02
   1 F= -.60742672E+03 E0= -.60742672E+03  d E =0.000000E+00
  in kB      11.25775    17.91765    -0.77520     3.30838    -0.08721     0.07926
  largest force 46.8 meV/Å
point 3
DAV:   9    -0.607427685268E+03   -0.37713E-06   -0.57290E-06 48900   0.469E-02
   1 F= -.60742769E+03 E0= -.60742769E+03  d E =0.000000E+00
  in kB      10.97283    17.85006    -0.76209     3.07254    -0.06440    -0.05755
  largest force 22.3 meV/Å
point 4
DAV:  10    -0.607427648740E+03    0.42444E-06   -0.62683E-07 25620   0.175E-02
   1 F= -.60742765E+03 E0= -.60742765E+03  d E =0.000000E+00
  in kB      11.32389    18.22889    -0.58065     3.24243    -0.06488    -0.02499
  largest force 7.9 meV/Å
```

The last point's cell, positions and forces are:

```
  volume of cell :      360.83
      direct lattice vectors                 reciprocal lattice vectors
     5.332152664  0.028910847 -0.035825868     0.187452846 -0.010452843 -0.021632611
     0.404391730  7.117392572  0.065058888    -0.000920552  0.140767217 -0.023413901
     1.187088955  1.590859579  9.517769008     0.000711884 -0.001001563  0.105145258

 POSITION                                       TOTAL-FORCE (eV/Angst)
 -----------------------------------------------------------------------------------
      4.35607      5.25423      3.43641        -0.003112      0.000630     -0.001708
      0.26718      0.56357      1.02013        -0.001627     -0.000623      0.000534
      5.47456      8.00317      8.68472        -0.000474      0.000081     -0.000114
      2.82804      7.89189      8.60950         0.000217      0.000233      0.000026
      2.65222      4.43595      6.04634        -0.000579     -0.000591      0.000219
      3.66595      2.88130      4.25012         0.001676     -0.000113      0.000699
      2.83005      2.81890      0.21024         0.000208      0.000288      0.000839
      1.47627      7.76919      5.07130         0.000755     -0.001212     -0.001127
      3.76248      0.68735      3.02192         0.001897      0.000750      0.004848
      1.80412      4.56127      3.52054         0.000947      0.002100     -0.002794
      5.37194      4.36124      5.68913        -0.001478      0.003846     -0.002200
      5.55696      5.12494      1.06798         0.001147     -0.003722     -0.002208
      5.47215      2.71989      2.30989         0.002264     -0.001798      0.000846
      3.80577      2.21223      6.77723        -0.000466     -0.001861     -0.001415
      1.18255      2.96553      7.96058        -0.002201     -0.000645     -0.001530
      2.85566      6.17769      1.37540         0.000951      0.007814      0.000521
      1.39713      5.76580      7.90883         0.000430     -0.002579      0.000175
      4.07162      6.49508      6.86173        -0.000557     -0.002597      0.004388
 -----------------------------------------------------------------------------------
    total drift:                               -0.000775     -0.005143      0.017266
```

At a misfit of -1.5% the points were:

```
point 1
DAV:  13    -0.607491836514E+03    0.14919E-06   -0.38976E-07 25890   0.114E-02
   1 F= -.60749184E+03 E0= -.60749184E+03  d E =0.000000E+00
  in kB       2.13533     7.08174    -2.32217     3.14333     0.16484     0.32659
  largest force 63.9 meV/Å
point 2
DAV:  11    -0.607497101885E+03    0.13474E-06   -0.20699E-06 34680   0.236E-02
   1 F= -.60749710E+03 E0= -.60749710E+03  d E =0.000000E+00
  in kB       2.95863     8.38885    -0.94019     2.47439    -0.01182    -0.05261
  largest force 21.4 meV/Å
point 3
DAV:  10    -0.607497426795E+03   -0.48037E-06   -0.43813E-07 26220   0.120E-02
   1 F= -.60749743E+03 E0= -.60749743E+03  d E =0.000000E+00
  in kB       2.74945     7.85352    -0.32450     2.49635    -0.06890    -0.05480
  largest force 18.1 meV/Å
point 4
DAV:  10    -0.607497528328E+03    0.39633E-06   -0.45489E-07 25695   0.103E-02
   1 F= -.60749753E+03 E0= -.60749753E+03  d E =0.000000E+00
  in kB       2.97288     8.17979    -0.59142     2.61904    -0.05236    -0.03238
  largest force 10.3 meV/Å
point 5
DAV:   9    -0.607497535429E+03   -0.33073E-06   -0.11112E-06 27510   0.228E-02
   1 F= -.60749754E+03 E0= -.60749754E+03  d E =0.000000E+00
  in kB       2.62205     7.82573    -0.76100     2.55043    -0.00993    -0.06038
  largest force 4.4 meV/Å
```

The last point's cell, positions and forces are:

```
  volume of cell :      362.60
      direct lattice vectors                 reciprocal lattice vectors
     5.414670529  0.029215828 -0.016782836     0.184668405 -0.010374929 -0.022912919
     0.410524613  7.227707474  0.035961134    -0.000820028  0.138519608 -0.023429800
     1.238997434  1.575694996  9.272321597     0.000337429 -0.000556003  0.107897252

 POSITION                                       TOTAL-FORCE (eV/Angst)
 -----------------------------------------------------------------------------------
      4.35057      5.39550      3.46253        -0.000993      0.002148      0.003635
      0.31920      0.57270      0.98526         0.000987      0.001583     -0.000675
      5.59668      8.07278      8.43424         0.000220     -0.000402     -0.000540
      2.89189      7.93656      8.34311         0.000066     -0.001239     -0.000713
      2.72141      4.45790      5.90556         0.000635     -0.000398      0.000218
      3.74250      2.92503      4.10438        -0.003391      0.000153     -0.000964
      2.88339      2.88726      0.18171         0.000235      0.000540     -0.000826
      1.53356      7.87324      4.88071         0.000805     -0.000206     -0.000549
      3.88149      0.69679      2.93863         0.001599      0.002079     -0.002830
      1.83681      4.56743      3.41340        -0.000574      0.002284      0.001816
      5.47206      4.36390      5.58687         0.000442     -0.004394      0.000324
      5.61073      5.25845      1.11697        -0.002139      0.002245      0.002446
      5.55919      2.77194      2.21228         0.002066      0.002521      0.000835
      3.89022      2.19664      6.60822         0.000372     -0.001987     -0.001199
      1.25112      2.94798      7.74421         0.001219     -0.001734      0.000377
      2.88206      6.27612      1.34525        -0.002058     -0.000971     -0.000813
      1.44551      5.80888      7.70615        -0.000486     -0.000410      0.001737
      4.16585      6.58015      6.58640         0.000995     -0.001812     -0.002277
 -----------------------------------------------------------------------------------
    total drift:                                0.000278      0.002441      0.008345
```

At a misfit of +1.5% the points were:

```
point 1
DAV:  13    -0.607480747534E+03    0.54341E-06   -0.39106E-07 26280   0.148E-02
   1 F= -.60748075E+03 E0= -.60748075E+03  d E =0.000000E+00
  in kB      -7.33122   -12.60750     1.64016    -3.83661    -0.19356    -0.63771
  largest force 38.5 meV/Å
point 2
DAV:  14    -0.607483878194E+03   -0.51630E-07   -0.35832E-07 25620   0.122E-02
   1 F= -.60748388E+03 E0= -.60748388E+03  d E =0.000000E+00
  in kB     -10.55853   -16.04142    -1.08255    -2.83965     0.07310    -0.07418
  largest force 27.3 meV/Å
point 3
DAV:  10    -0.607484899185E+03   -0.22701E-08   -0.23614E-06 38400   0.207E-02
   1 F= -.60748490E+03 E0= -.60748490E+03  d E =0.000000E+00
  in kB      -9.91687   -15.47874    -0.74948    -3.02935    -0.02939    -0.01658
  largest force 7.1 meV/Å
```

The last point's cell, positions and forces are:

```
  volume of cell :      365.86
      direct lattice vectors                 reciprocal lattice vectors
     5.579532790  0.030164969  0.012562391     0.179338287 -0.010187781 -0.025197508
     0.423030011  7.447714862 -0.000405183    -0.000672353  0.134306263 -0.023875072
     1.327109018  1.572685243  8.809572950    -0.000255766  0.000020705  0.113547714

 POSITION                                       TOTAL-FORCE (eV/Angst)
 -----------------------------------------------------------------------------------
      4.31909      5.71283      3.52799         0.006902      0.001266     -0.000779
      0.40574      0.53915      0.95004         0.002067     -0.000193     -0.002290
      5.82917      8.23126      7.97761        -0.000961     -0.000292      0.000311
      3.01142      8.04219      7.86761        -0.000645     -0.000795      0.000026
      2.84282      4.52211      5.64835        -0.000506      0.000978      0.001198
      3.92787      3.05587      3.81957         0.000258     -0.000293     -0.000295
      3.00677      2.99669      0.11970         0.000185      0.000104      0.000470
      1.61948      8.14477      4.56133        -0.000431     -0.002479     -0.002500
      4.05938      0.74981      2.78559        -0.001476      0.000735      0.000639
      1.92089      4.58901      3.20421        -0.000386      0.002851      0.001913
      5.65606      4.40779      5.38378        -0.001313      0.001314      0.002242
      5.68324      5.49661      1.24577        -0.001622     -0.000752     -0.003608
      5.77146      2.85108      1.98768         0.000023     -0.001441      0.001237
      4.04157      2.19035      6.28498         0.000091     -0.000127      0.000679
      1.38007      2.91718      7.32542        -0.001436     -0.001549     -0.002218
      2.94285      6.46970      1.30286        -0.000294      0.001097      0.001253
      1.53624      5.93155      7.33708         0.000537     -0.000018      0.001239
      4.35016      6.77806      6.07183        -0.000993     -0.000406      0.000483
 -----------------------------------------------------------------------------------
    total drift:                                0.011549      0.009540     -0.006410
```

At a misfit of +3.0% the points were:

```
point 1
DAV:  13    -0.607355010924E+03    0.77369E-06   -0.34856E-07 26130   0.148E-02
   1 F= -.60735501E+03 E0= -.60735501E+03  d E =0.000000E+00
  in kB     -14.54179   -25.48430     2.47131    -6.39575    -0.12926    -1.01901
  largest force 66.7 meV/Å
point 2
DAV:  14    -0.607364492005E+03   -0.38413E-06   -0.90726E-07 25650   0.107E-02
   1 F= -.60736449E+03 E0= -.60736449E+03  d E =0.000000E+00
  in kB     -19.07476   -29.35538    -0.63173    -5.18638    -0.02964    -0.17251
  largest force 24.5 meV/Å
point 3
DAV:  10    -0.607365264740E+03    0.10577E-06   -0.11939E-06 29340   0.254E-02
   1 F= -.60736526E+03 E0= -.60736526E+03  d E =0.000000E+00
  in kB     -18.85091   -29.56355    -0.65226    -5.14665    -0.03947     0.01409
  largest force 12.9 meV/Å
point 4
DAV:  10    -0.607365327985E+03   -0.65074E-06   -0.74603E-06 45060   0.326E-02
   1 F= -.60736533E+03 E0= -.60736533E+03  d E =0.000000E+00
  in kB     -18.81546   -29.40834    -0.84807    -5.36479     0.06917     0.01611
  largest force 9.0 meV/Å
```

The last point's cell, positions and forces are:

```
  volume of cell :      369.09
      direct lattice vectors                 reciprocal lattice vectors
     5.661907453  0.030587725  0.022221822     0.176775040 -0.009991762 -0.026023566
     0.429193821  7.557760804  0.013657176    -0.000618656  0.132393924 -0.024609034
     1.362412954  1.611592207  8.635940308    -0.000453895 -0.000183662  0.115901030

 POSITION                                       TOTAL-FORCE (eV/Angst)
 -----------------------------------------------------------------------------------
      4.35582      5.81582      3.48978         0.000434      0.000451      0.001289
      0.40931      0.53025      0.95336         0.006632     -0.000196     -0.005617
      5.93088      8.35719      7.83548         0.001119     -0.000318     -0.000279
      3.05639      8.15892      7.73165        -0.000744     -0.000079     -0.001621
      2.89814      4.58678      5.55780        -0.001603     -0.001494      0.002841
      4.01549      3.13299      3.72943        -0.004829     -0.005916      0.004823
      3.06668      3.03877      0.11438        -0.000420     -0.001924      0.000389
      1.65653      8.28077      4.47957        -0.001550      0.006222     -0.000664
      4.12882      0.78237      2.76613        -0.001695     -0.003258     -0.004557
      1.96372      4.62713      3.12864        -0.000221     -0.001435      0.001773
      5.73228      4.49377      5.31191         0.001299     -0.000294      0.002396
      5.75602      5.58199      1.26468        -0.001090      0.003515     -0.006161
      5.87031      2.89279      1.91468         0.000751      0.000835      0.006137
      4.10691      2.22796      6.17404        -0.000171      0.000984      0.003365
      1.41866      2.94345      7.16134         0.001337     -0.000367     -0.003234
      2.98329      6.60889      1.31834         0.000375     -0.000006      0.000799
      1.57843      6.04078      7.19320         0.000640      0.002903      0.000014
      4.43356      6.89832      5.96565        -0.000263      0.000376     -0.001692
 -----------------------------------------------------------------------------------
    total drift:                                0.006415     -0.028566      0.007538
```

The stress that the unstrained cell keeps does work on any strain, which would favour one sign. So the strain energy is the energy less V₀ σ₀:ε, where ε is the whole strain of the relaxed cell. Together, the points are:

| misfit (%) | energy (meV/atom) | strain energy (meV/atom) | from the elastic tensor (meV/atom) | mean tension in the plane (GPa) | strain along the normal (%) | space group |
| --- | --- | --- | --- | --- | --- | --- |
| -3.0 | 5.41 | 5.32 | 8.41 | -1.535 | 5.67 | P1 |
| -1.5 | 1.53 | 1.48 | 2.10 | -0.579 | 2.98 | P1 |
| 0.0 | 0.00 | 0.00 | 0.00 | 0.000 | 0.00 | P1 |
| 1.5 | 2.23 | 2.24 | 2.10 | 1.213 | -2.15 | P1 |
| 3.0 | 8.87 | 8.90 | 8.41 | 2.355 | -4.14 | P1 |

The elastic tensor gives this plane a biaxial modulus M of 74.3 GPa, an energy of M e² per volume, and a strain along the normal of -1.56 e. The strain energies depart from that as the response stops being linear.

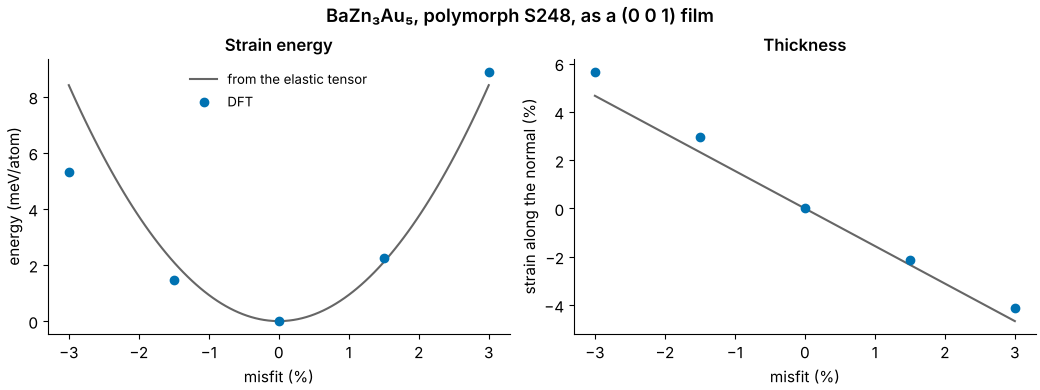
The strain energy of polymorph S248 when its (0 0 1) plane is stretched or squeezed equally in all directions (left), and its strain along the normal (right). The grey lines are what the elastic tensor predicts.

### How far to trust it

The error bars are those of the fits, and leave out the functional's error and the effect of temperature. These runs follow this polymorph alone, in its own cell and symmetry, so they would miss most transitions.
